# Carrier masses and polarons: Ca2Mn2Al6Fe5HgO20, polymorph F1

The bands are VASP's, in r²SCAN, with a Hubbard U where the polymorph has one.

The nominal charges in Ca2Mn2Al6Fe5HgO20 are Ca +2, Mn +3, Al +3, Fe +2, Hg +2 and O -2.

## Carrier masses and polarons of Ca2Mn2Al6Fe5HgO20 (F1)

The values are those of one ordering, F1-2, which stands for 95% of the polymorph at 300 K. The other orderings are left out, and so is the scattering by disorder.

### The bands

The cell, in Å, is the one relaxed in r²SCAN+rVV10, with 36 atoms. Tensors below are in its Cartesian frame, directions in square brackets are the nearest short multiples of its vectors, within 8°, and k-points are fractions of its reciprocal vectors.

```
    5.7886     0.0051    -0.0037
   -2.8628     5.0815     0.0017
   -0.0289    -2.6639    14.0499
```

The density was found in r²SCAN+U without spin–orbit coupling, in VASP, with plane waves to 500 eV on a 5×5×2 mesh. rVV10, which serves the forces, is left out. U − J is 2.9 eV on Mn d, as fixed by matching half of HSE06's gap in this compound; 2.9 eV on Fe d, as fixed by matching half of HSE06's gap in this compound. In the run that relaxed it, with no Hubbard term, the cell was a metal. The moments were started opposed, as in the lowest of the calculated orders that fit this cell, with a net 5 μB, and the cell ended with 6.0. That state is kept at every temperature. That parts the two spins' edges by 11 meV for holes and over 1.2 eV for electrons. Once heat disorders the moments both spins would count alike, which can double a band's effective density of states and add up to (k/e) ln 2 to the size of its Seebeck coefficient.

VASP printed these iterations, with the energy, its change and the residuals:

```
       N       E                     dE             d eps       ncg     rms          rms(c)
DAV:   1     0.844079360677E+04    0.84408E+04   -0.11314E+05 22380   0.254E+03
DAV:   2     0.184009074995E+04   -0.66007E+04   -0.62770E+04 22736   0.113E+03
DAV:   3     0.209506279503E+02   -0.18191E+04   -0.16931E+04 35044   0.807E+02
DAV:   4    -0.427502923235E+03   -0.44845E+03   -0.40450E+03 37072   0.504E+02
DAV:   5    -0.548499467633E+03   -0.12100E+03   -0.11518E+03 36896   0.344E+02
DAV:   6    -0.581515707644E+03   -0.33016E+02   -0.32060E+02 37440   0.175E+02    0.738E+01
DAV:   7    -0.435208614257E+03    0.14631E+03   -0.26073E+02 34576   0.201E+02    0.326E+01
DAV:   8    -0.426401350946E+03    0.88073E+01   -0.82748E+01 37432   0.114E+02    0.235E+01
DAV:   9    -0.425417977646E+03    0.98337E+00   -0.31793E+01 37060   0.821E+01    0.189E+01
DAV:  10    -0.425923296525E+03   -0.50532E+00   -0.90572E+00 35712   0.305E+01    0.153E+01
DAV:  11    -0.426240012129E+03   -0.31672E+00   -0.56702E+00 31680   0.464E+01    0.473E+00
DAV:  12    -0.426382225942E+03   -0.14221E+00   -0.18722E+00 36816   0.256E+01    0.262E+00
DAV:  13    -0.426371223727E+03    0.11002E-01   -0.47126E-01 35248   0.809E+00    0.185E+00
DAV:  14    -0.426371167033E+03    0.56694E-04   -0.10719E-01 36728   0.314E+00    0.131E+00
DAV:  15    -0.426374923322E+03   -0.37563E-02   -0.18223E-02 35440   0.189E+00    0.953E-01
DAV:  16    -0.426372938443E+03    0.19849E-02   -0.16209E-02 34680   0.211E+00    0.330E-01
DAV:  17    -0.426373011991E+03   -0.73548E-04   -0.85814E-03 36064   0.867E-01    0.172E-01
DAV:  18    -0.426373094553E+03   -0.82563E-04   -0.23274E-03 33416   0.550E-01    0.992E-02
DAV:  19    -0.426373108877E+03   -0.14324E-04   -0.26099E-04 17744   0.271E-01    0.711E-02
DAV:  20    -0.426373115125E+03   -0.62481E-05   -0.23346E-04 15864   0.197E-01    0.367E-02
DAV:  21    -0.426373135834E+03   -0.20709E-04   -0.19616E-04 16032   0.155E-01    0.210E-02
DAV:  22    -0.426373156911E+03   -0.21077E-04   -0.14389E-04 15552   0.152E-01    0.180E-02
DAV:  23    -0.426373168627E+03   -0.11716E-04   -0.97090E-05 15168   0.113E-01    0.153E-02
DAV:  24    -0.426373188555E+03   -0.19928E-04   -0.14736E-04 14344   0.118E-01    0.128E-02
DAV:  25    -0.426373202861E+03   -0.14306E-04   -0.17279E-04 14408   0.114E-01    0.112E-02
DAV:  26    -0.426373216376E+03   -0.13515E-04   -0.93943E-05 15032   0.105E-01    0.996E-03
DAV:  27    -0.426373223722E+03   -0.73458E-05   -0.60980E-05 14216   0.968E-02    0.708E-03
DAV:  28    -0.426373232090E+03   -0.83679E-05   -0.75362E-05 13976   0.720E-02    0.581E-03
DAV:  29    -0.426373237334E+03   -0.52439E-05   -0.45276E-05 13672   0.862E-02
   1 F= -.42637324E+03 E0= -.42637324E+03  d E =-.111224E-23  mag=    -6.0000
```

Transport needs the bands' slopes within a few kT of each edge, which a uniform mesh smooths over where a valley is narrow. So the levels were found on an 8×8×4 mesh, and its spacing was then halved, up to three times, wherever a band bends sharply near an edge. That gave 152 distinct k-points, 132 of them on the uniform mesh. 11 valence and 9 conduction levels come within 1.2 eV of the edges, and BoltzTraP2 fitted each by a Fourier series that reaches 104 Å in real space. The density, the levels and the fit took 12506 s on 16 CPUs (AMD EPYC).

These are the levels in eV that VASP returned at those k-points, beginning with the nearest to either edge. V1 is the highest valence level and C1 the lowest conduction level.

| k | V3 | V2 | V1 | C1 | C2 | C3 |
| --- | --- | --- | --- | --- | --- | --- |
| (0, 0, 0.5) | 5.5205 | 5.7335 | 5.8742 | 6.9205 | 6.9899 | 7.2706 |
| (0, 0, 0) | 5.5272 | 5.7337 | 5.8742 | 6.9209 | 6.9906 | 7.2746 |
| (0, 0, 0.25) | 5.5239 | 5.7336 | 5.8742 | 6.9207 | 6.9902 | 7.2726 |
| (0, 0, 0.125) | 5.5263 | 5.7336 | 5.8742 | 6.9208 | 6.9904 | 7.2740 |
| (0, 0, 0.375) | 5.5215 | 5.7335 | 5.8742 | 6.9206 | 6.9899 | 7.2711 |
| (0, 0.062, 0.375) | 5.5252 | 5.7014 | 5.8661 | 6.9292 | 7.0086 | 7.2812 |
| (0, 0.062, 0.5) | 5.5241 | 5.7014 | 5.8661 | 6.9290 | 7.0085 | 7.2807 |
| (0, 0.062, −0.375) | 5.5248 | 5.7019 | 5.8661 | 6.9291 | 7.0086 | 7.2814 |
| (0, 0.062, 0.125) | 5.5294 | 5.7026 | 5.8660 | 6.9294 | 7.0090 | 7.2839 |
| (0, 0.062, 0.25) | 5.5274 | 5.7019 | 5.8660 | 6.9293 | 7.0088 | 7.2826 |
| (0, 0.062, −0.25) | 5.5268 | 5.7026 | 5.8660 | 6.9292 | 7.0089 | 7.2827 |
| (0.375, 0.25, 0.5) | 5.3652 | 5.5465 | 5.8631 | 7.3684 | 7.5536 | 7.5807 |
| (0.375, 0.375, 0.5) | 5.3551 | 5.5646 | 5.8617 | 7.4154 | 7.5496 | 7.5984 |
| (0.375, 0.25, 0.25) | 5.3656 | 5.5487 | 5.8604 | 7.3682 | 7.5537 | 7.5805 |
| (0.375, 0.25, −0.25) | 5.3685 | 5.5455 | 5.8603 | 7.3676 | 7.5537 | 7.5808 |
| (0.062, 0, 0.5) | 5.5297 | 5.7142 | 5.8525 | 6.9348 | 7.0034 | 7.2812 |
| (0.062, 0, −0.375) | 5.5308 | 5.7146 | 5.8528 | 6.9348 | 7.0036 | 7.2821 |
| (0.062, 0, 0.375) | 5.5305 | 5.7141 | 5.8524 | 6.9349 | 7.0034 | 7.2814 |
| (0.062, 0, 0.25) | 5.5325 | 5.7143 | 5.8526 | 6.9350 | 7.0037 | 7.2826 |
| (0.062, 0, −0.25) | 5.5329 | 5.7151 | 5.8531 | 6.9350 | 7.0039 | 7.2836 |
| (0.062, 0, 0.125) | 5.5345 | 5.7147 | 5.8529 | 6.9351 | 7.0040 | 7.2841 |
| (0.375, 0.375, 0.25) | 5.3564 | 5.5651 | 5.8592 | 7.4146 | 7.5497 | 7.5984 |
| (0.375, 0.375, −0.25) | 5.3555 | 5.5670 | 5.8591 | 7.4151 | 7.5498 | 7.5981 |
| (0.375, 0.25, 0) | 5.3688 | 5.5477 | 5.8575 | 7.3675 | 7.5538 | 7.5806 |
| (0.375, 0.375, 0) | 5.3569 | 5.5676 | 5.8566 | 7.4144 | 7.5500 | 7.5982 |
| (0.062, −0.062, 0.5) | 5.5270 | 5.7223 | 5.8442 | 6.9404 | 7.0009 | 7.2810 |
| (0.062, −0.062, 0.375) | 5.5275 | 5.7226 | 5.8444 | 6.9405 | 7.0010 | 7.2813 |
| (0.062, −0.062, −0.375) | 5.5283 | 5.7223 | 5.8443 | 6.9405 | 7.0011 | 7.2819 |
| (0.062, −0.062, 0.25) | 5.5295 | 5.7228 | 5.8449 | 6.9407 | 7.0012 | 7.2827 |
| (0.062, −0.062, −0.25) | 5.5306 | 5.7224 | 5.8447 | 6.9407 | 7.0013 | 7.2836 |
| (0.062, −0.062, −0.125) | 5.5325 | 5.7225 | 5.8451 | 6.9408 | 7.0015 | 7.2850 |
| (0.25, 0.375, 0.5) | 5.3819 | 5.5003 | 5.8468 | 7.3433 | 7.5627 | 7.5782 |
| (0.25, 0.375, 0.25) | 5.3814 | 5.5019 | 5.8442 | 7.3435 | 7.5622 | 7.5781 |
| (0.25, 0.375, −0.25) | 5.3848 | 5.4994 | 5.8439 | 7.3435 | 7.5622 | 7.5782 |
| (0, 0.125, 0.25) | 5.5424 | 5.6142 | 5.8428 | 6.9528 | 7.0621 | 7.3123 |
| (0, 0.125, 0.5) | 5.5398 | 5.6117 | 5.8428 | 6.9524 | 7.0619 | 7.3108 |
| (0, 0.125, 0) | 5.5436 | 5.6173 | 5.8427 | 6.9529 | 7.0626 | 7.3141 |
| (0, 0.125, −0.25) | 5.5411 | 5.6153 | 5.8427 | 6.9525 | 7.0623 | 7.3126 |
| (0.25, 0.375, 0) | 5.3842 | 5.5010 | 5.8412 | 7.3436 | 7.5616 | 7.5781 |
| (0.5, 0.25, 0.5) | 5.4027 | 5.5566 | 5.8398 | 7.3303 | 7.4549 | 7.6528 |
| (0.5, 0.25, 0.25) | 5.4032 | 5.5557 | 5.8378 | 7.3303 | 7.4548 | 7.6523 |
| (0.5, 0.25, −0.25) | 5.4036 | 5.5584 | 5.8376 | 7.3300 | 7.4544 | 7.6523 |
| (0.5, 0.25, 0) | 5.4042 | 5.5575 | 5.8356 | 7.3301 | 7.4545 | 7.6518 |
| (0.125, 0, 0.5) | 5.5569 | 5.6479 | 5.8048 | 6.9698 | 7.0470 | 7.3127 |
| (0.125, 0, 0) | 5.5602 | 5.6507 | 5.8058 | 6.9699 | 7.0479 | 7.3157 |
| (0.125, 0, 0.25) | 5.5586 | 5.6469 | 5.8047 | 6.9699 | 7.0474 | 7.3135 |
| (0.125, 0, −0.25) | 5.5586 | 5.6518 | 5.8060 | 6.9699 | 7.0476 | 7.3149 |
| (0.5, 0.125, 0.5) | 5.4714 | 5.5528 | 5.8208 | 7.2044 | 7.5328 | 7.6719 |
| (0.5, 0.375, 0.5) | 5.4712 | 5.5716 | 5.8203 | 7.2840 | 7.5409 | 7.6196 |
| (0.5, 0.125, −0.25) | 5.4728 | 5.5535 | 5.8178 | 7.2036 | 7.5327 | 7.6725 |
| (0.5, 0.375, 0.25) | 5.4721 | 5.5714 | 5.8178 | 7.2835 | 7.5415 | 7.6203 |
| (0.5, 0.125, 0.25) | 5.4781 | 5.5476 | 5.8174 | 7.2043 | 7.5328 | 7.6715 |
| (0.5, 0.375, −0.25) | 5.4743 | 5.5724 | 5.8173 | 7.2841 | 7.5405 | 7.6195 |
| (0.5, 0.375, 0) | 5.4752 | 5.5722 | 5.8147 | 7.2837 | 7.5410 | 7.6201 |
| (0.5, 0.125, 0) | 5.4794 | 5.5482 | 5.8143 | 7.2034 | 7.5327 | 7.6720 |
| (0.25, 0.25, 0.5) | 5.3686 | 5.5419 | 5.8035 | 7.2969 | 7.4076 | 7.5948 |
| (0.375, 0.125, 0.5) | 5.4339 | 5.5682 | 5.8026 | 7.2035 | 7.5145 | 7.6135 |
| (0.25, 0.25, 0.25) | 5.3675 | 5.5447 | 5.8006 | 7.2971 | 7.4076 | 7.5946 |
| (0.25, 0.25, −0.25) | 5.3680 | 5.5371 | 5.8004 | 7.2965 | 7.4079 | 7.5953 |
| (0.5, 0, 0.5) | 5.4870 | 5.5862 | 5.7999 | 7.1400 | 7.5721 | 7.6840 |
| (0.5, 0.5, 0.5) | 5.5435 | 5.5634 | 5.7996 | 7.2336 | 7.5871 | 7.6278 |
| (0.375, 0.125, 0.25) | 5.4365 | 5.5666 | 5.7992 | 7.2030 | 7.5149 | 7.6136 |
| (0.125, 0.375, 0.5) | 5.3531 | 5.5854 | 5.7990 | 7.1721 | 7.5206 | 7.5987 |
| (0.125, −0.125, 0.5) | 5.5470 | 5.6784 | 5.7731 | 6.9960 | 7.0333 | 7.3122 |
| (0.125, −0.125, 0.25) | 5.5479 | 5.6806 | 5.7753 | 6.9961 | 7.0334 | 7.3139 |
| (0.125, −0.125, −0.25) | 5.5501 | 5.6780 | 5.7737 | 6.9962 | 7.0335 | 7.3154 |
| (0.375, 0.125, −0.25) | 5.4307 | 5.5674 | 5.7985 | 7.2029 | 7.5148 | 7.6139 |
| (0.125, −0.125, 0) | 5.5509 | 5.6801 | 5.7757 | 6.9963 | 7.0336 | 7.3170 |
| (0.25, 0.25, 0) | 5.3669 | 5.5399 | 5.7975 | 7.2968 | 7.4079 | 7.5952 |
| (0.125, 0.375, −0.25) | 5.3537 | 5.5845 | 5.7963 | 7.1723 | 7.5200 | 7.5994 |
| (0, 0.5, 0.5) | 5.3401 | 5.6300 | 5.7959 | 7.1048 | 7.5586 | 7.6562 |
| (0.125, 0.375, 0.25) | 5.3542 | 5.5860 | 5.7959 | 7.1724 | 7.5203 | 7.5974 |
| (0.5, 0.5, 0.25) | 5.5420 | 5.5664 | 5.7959 | 7.2333 | 7.5877 | 7.6278 |
| (0.5, 0, 0.25) | 5.4857 | 5.5874 | 5.7955 | 7.1393 | 7.5721 | 7.6840 |
| (0.125, 0.5, 0.5) | 5.3713 | 5.5782 | 5.7953 | 7.1721 | 7.5215 | 7.6539 |
| (0.375, 0.125, 0) | 5.4333 | 5.5657 | 5.7951 | 7.2024 | 7.5152 | 7.6142 |
| (0.375, 0.5, 0.5) | 5.4636 | 5.5639 | 5.7949 | 7.2816 | 7.5334 | 7.6154 |
| (0.125, 0.375, 0) | 5.3548 | 5.5851 | 5.7933 | 7.1727 | 7.5198 | 7.5981 |
| (0.125, 0.5, 0.25) | 5.3678 | 5.5775 | 5.7930 | 7.1721 | 7.5219 | 7.6545 |
| (0.25, 0.5, 0.5) | 5.4012 | 5.5278 | 5.7930 | 7.3092 | 7.4460 | 7.6536 |
| (0, 0.5, 0.25) | 5.3402 | 5.6299 | 5.7928 | 7.1051 | 7.5584 | 7.6559 |
| (0.125, 0.5, −0.25) | 5.3742 | 5.5779 | 5.7922 | 7.1725 | 7.5209 | 7.6531 |
| (0.375, 0.5, −0.25) | 5.4681 | 5.5604 | 5.7922 | 7.2813 | 7.5339 | 7.6163 |
| (0.5, 0.5, 0) | 5.5408 | 5.5690 | 5.7921 | 7.2329 | 7.5883 | 7.6278 |
| (0.375, 0.5, 0.25) | 5.4649 | 5.5613 | 5.7911 | 7.2813 | 7.5339 | 7.6156 |
| (0.5, 0, 0) | 5.4844 | 5.5886 | 5.7911 | 7.1387 | 7.5720 | 7.6840 |
| (0.25, 0.5, −0.25) | 5.4047 | 5.5265 | 5.7906 | 7.3094 | 7.4465 | 7.6544 |
| (0.25, 0.5, 0.25) | 5.4007 | 5.5224 | 5.7905 | 7.3090 | 7.4466 | 7.6539 |
| (0, 0.5, 0) | 5.3404 | 5.6299 | 5.7899 | 7.1054 | 7.5582 | 7.6556 |
| (0.125, 0.5, 0) | 5.3707 | 5.5771 | 5.7899 | 7.1726 | 7.5213 | 7.6537 |
| (0.375, 0.5, 0) | 5.4696 | 5.5576 | 5.7885 | 7.2810 | 7.5344 | 7.6166 |
| (0.25, 0.5, 0) | 5.4044 | 5.5210 | 5.7881 | 7.3092 | 7.4471 | 7.6547 |
| (0, 0.25, 0.5) | 5.3717 | 5.6251 | 5.7623 | 7.0203 | 7.2426 | 7.4196 |
| (0, 0.25, −0.25) | 5.3737 | 5.6242 | 5.7623 | 7.0203 | 7.2429 | 7.4213 |
| (0, 0.25, 0) | 5.3831 | 5.6238 | 5.7622 | 7.0209 | 7.2429 | 7.4219 |
| (0, 0.25, 0.25) | 5.3828 | 5.6247 | 5.7623 | 7.0210 | 7.2425 | 7.4202 |
| (0.125, 0.125, 0.5) | 5.4514 | 5.6077 | 5.7696 | 7.0360 | 7.1474 | 7.3896 |
| (0.125, 0.125, 0.25) | 5.4472 | 5.6081 | 5.7689 | 7.0363 | 7.1474 | 7.3904 |
| (0.125, 0.125, −0.25) | 5.4576 | 5.6063 | 5.7684 | 7.0359 | 7.1481 | 7.3905 |
| (0.125, 0.125, 0) | 5.4540 | 5.6067 | 5.7678 | 7.0362 | 7.1481 | 7.3913 |
| (0.375, 0, 0.5) | 5.4313 | 5.6239 | 5.7511 | 7.1135 | 7.4473 | 7.5678 |
| (0.375, 0, 0.25) | 5.4250 | 5.6243 | 5.7485 | 7.1129 | 7.4473 | 7.5688 |
| (0.375, 0, −0.25) | 5.4230 | 5.6246 | 5.7467 | 7.1134 | 7.4475 | 7.5689 |
| (0.25, 0, 0) | 5.4114 | 5.6467 | 5.7092 | 7.0488 | 7.2259 | 7.4283 |
| (0.25, 0, 0.25) | 5.4055 | 5.6489 | 5.7087 | 7.0489 | 7.2254 | 7.4270 |
| (0.25, 0, −0.25) | 5.4318 | 5.6469 | 5.7093 | 7.0490 | 7.2256 | 7.4274 |
| (0.25, 0, 0.5) | 5.4302 | 5.6492 | 5.7088 | 7.0491 | 7.2252 | 7.4261 |
| (0.125, −0.25, 0.25) | 5.4878 | 5.5839 | 5.7395 | 7.0505 | 7.1632 | 7.3933 |
| (0.125, −0.25, 0.5) | 5.4833 | 5.5853 | 5.7399 | 7.0505 | 7.1634 | 7.3908 |
| (0.375, 0, 0) | 5.4163 | 5.6249 | 5.7440 | 7.1127 | 7.4475 | 7.5699 |
| (0.125, −0.25, −0.25) | 5.4815 | 5.5869 | 5.7386 | 7.0508 | 7.1638 | 7.3931 |
| (0.125, −0.25, 0) | 5.4861 | 5.5856 | 5.7383 | 7.0509 | 7.1637 | 7.3955 |
| (0, 0.375, 0.5) | 5.3262 | 5.6715 | 5.7425 | 7.0807 | 7.4506 | 7.5556 |
| (0.375, −0.125, 0.5) | 5.4418 | 5.5780 | 5.7409 | 7.1534 | 7.3484 | 7.5353 |
| (0, 0.375, −0.25) | 5.3220 | 5.6715 | 5.7408 | 7.0806 | 7.4508 | 7.5573 |
| (0, 0.375, 0.25) | 5.3327 | 5.6715 | 5.7397 | 7.0814 | 7.4505 | 7.5544 |
| (0.375, −0.125, 0.25) | 5.4334 | 5.5793 | 5.7393 | 7.1530 | 7.3480 | 7.5367 |
| (0.375, −0.125, −0.25) | 5.4411 | 5.5744 | 5.7387 | 7.1535 | 7.3485 | 7.5371 |
| (0.375, −0.375, 0.5) | 5.4892 | 5.5839 | 5.7385 | 7.1952 | 7.4510 | 7.5670 |
| (0, 0.375, 0) | 5.3285 | 5.6714 | 5.7379 | 7.0814 | 7.4506 | 7.5562 |
| (0.375, −0.125, 0) | 5.4326 | 5.5759 | 5.7371 | 7.1532 | 7.3481 | 7.5385 |
| (0.375, −0.375, −0.25) | 5.4808 | 5.5835 | 5.7366 | 7.1950 | 7.4510 | 7.5698 |
| (0.375, −0.25, 0.5) | 5.4617 | 5.5535 | 5.7345 | 7.2088 | 7.3246 | 7.5366 |
| (0.375, −0.375, 0.25) | 5.4864 | 5.5851 | 5.7341 | 7.1953 | 7.4511 | 7.5681 |
| (0.375, −0.25, −0.25) | 5.4532 | 5.5523 | 5.7335 | 7.2088 | 7.3249 | 7.5392 |
| (0.375, −0.375, 0) | 5.4780 | 5.5847 | 5.7322 | 7.1951 | 7.4511 | 7.5708 |
| (0.375, −0.25, 0.25) | 5.4700 | 5.5485 | 5.7320 | 7.2090 | 7.3242 | 7.5380 |
| (0.375, −0.25, 0) | 5.4615 | 5.5477 | 5.7310 | 7.2091 | 7.3245 | 7.5406 |
| (0.25, −0.125, 0.25) | 5.5520 | 5.6261 | 5.6512 | 7.0777 | 7.1451 | 7.3954 |
| (0.25, −0.125, 0.5) | 5.5513 | 5.6268 | 5.6496 | 7.0777 | 7.1453 | 7.3941 |
| (0.25, −0.125, −0.25) | 5.5584 | 5.6272 | 5.6486 | 7.0778 | 7.1455 | 7.3971 |
| (0.25, −0.125, 0) | 5.5587 | 5.6266 | 5.6502 | 7.0779 | 7.1453 | 7.3984 |
| (0.25, 0.125, 0.5) | 5.3674 | 5.6503 | 5.7110 | 7.1482 | 7.3069 | 7.5156 |
| (0.125, 0.25, 0.5) | 5.3337 | 5.6702 | 5.7108 | 7.1237 | 7.3223 | 7.5098 |
| (0.25, 0.125, 0.25) | 5.3573 | 5.6505 | 5.7091 | 7.1478 | 7.3074 | 7.5165 |
| (0.125, 0.25, 0.25) | 5.3378 | 5.6710 | 5.7087 | 7.1246 | 7.3218 | 7.5104 |
| (0.125, 0.25, −0.25) | 5.3277 | 5.6683 | 5.7086 | 7.1238 | 7.3225 | 7.5112 |
| (0.25, 0.125, −0.25) | 5.3556 | 5.6480 | 5.7072 | 7.1479 | 7.3074 | 7.5163 |
| (0.125, 0.25, 0) | 5.3318 | 5.6691 | 5.7065 | 7.1246 | 7.3220 | 7.5117 |
| (0.25, 0.125, 0) | 5.3442 | 5.6482 | 5.7054 | 7.1475 | 7.3080 | 7.5173 |
| (0.125, −0.375, 0.5) | 5.3715 | 5.6515 | 5.6956 | 7.1248 | 7.3512 | 7.5273 |
| (0.125, −0.375, −0.25) | 5.3728 | 5.6510 | 5.6941 | 7.1255 | 7.3519 | 7.5273 |
| (0.125, −0.375, 0.25) | 5.3607 | 5.6500 | 5.6939 | 7.1247 | 7.3515 | 7.5297 |
| (0.125, −0.375, 0) | 5.3618 | 5.6494 | 5.6924 | 7.1254 | 7.3521 | 7.5297 |
| (0.25, −0.375, 0.5) | 5.4176 | 5.6123 | 5.6854 | 7.1986 | 7.3206 | 7.5311 |
| (0.25, −0.25, 0.25) | 5.4713 | 5.6236 | 5.6671 | 7.1099 | 7.2068 | 7.4302 |
| (0.25, −0.25, 0.5) | 5.4644 | 5.6265 | 5.6660 | 7.1099 | 7.2067 | 7.4283 |
| (0.25, −0.25, 0) | 5.4558 | 5.6246 | 5.6669 | 7.1100 | 7.2068 | 7.4337 |
| (0.25, −0.375, −0.25) | 5.4083 | 5.6098 | 5.6847 | 7.1986 | 7.3214 | 7.5333 |
| (0.25, −0.25, −0.25) | 5.4460 | 5.6275 | 5.6659 | 7.1101 | 7.2068 | 7.4318 |
| (0.25, −0.375, 0.25) | 5.4085 | 5.6099 | 5.6817 | 7.1986 | 7.3207 | 7.5334 |
| (0.25, −0.375, 0) | 5.3983 | 5.6074 | 5.6811 | 7.1986 | 7.3216 | 7.5356 |

BoltzTraP2 returned 5.8742 eV for the valence band's top and 6.9205 eV for the conduction band's bottom. Their difference is a gap of 1.046 eV, against 0.000 eV in the run that relaxed the cell, which had rVV10 and other settings, and no Hubbard term. The gap is left as it is, with no hybrid's correction.

A series can swing between its points, so 28 further k-points beside the edges were calculated and kept out of the fit:

| k | V1 calculated | V1 fitted | C1 calculated | C1 fitted |
| --- | --- | --- | --- | --- |
| (0.009, −0.004, 0.011) | 5.8737 | 5.8737 | 6.9212 | 6.9212 |
| (0.006, 0.02, −0.028) | 5.8731 | 5.8731 | 6.9220 | 6.9220 |
| (−0.024, 0.012, 0.071) | 5.8707 | 5.8707 | 6.9231 | 6.9230 |
| (−0.044, 0.051, −0.057) | 5.8583 | 5.8574 | 6.9321 | 6.9327 |
| (0.009, −0.004, 0.261) | 5.8737 | 5.8737 | 6.9210 | 6.9210 |
| (0.006, 0.02, 0.222) | 5.8731 | 5.8731 | 6.9219 | 6.9219 |
| (−0.024, 0.012, 0.321) | 5.8706 | 5.8706 | 6.9228 | 6.9228 |
| (−0.044, 0.051, 0.193) | 5.8581 | 5.8582 | 6.9320 | 6.9317 |
| (0.009, −0.004, −0.489) | 5.8738 | 5.8737 | 6.9208 | 6.9208 |
| (0.006, 0.02, 0.472) | 5.8732 | 5.8731 | 6.9217 | 6.9217 |
| (−0.024, 0.012, −0.429) | 5.8705 | 5.8705 | 6.9228 | 6.9227 |
| (−0.044, 0.051, 0.443) | 5.8578 | 5.8578 | 6.9317 | 6.9315 |
| (0.009, 0.121, 0.011) | 5.8431 | 5.8434 | 6.9531 | 6.9529 |
| (0.006, 0.145, −0.028) | 5.8315 | 5.8314 | 6.9640 | 6.9644 |
| (−0.024, 0.137, 0.071) | 5.8369 | 5.8356 | 6.9567 | 6.9576 |
| (−0.044, 0.176, −0.057) | 5.8137 | 5.8113 | 6.9774 | 6.9790 |
| (0.009, 0.121, 0.261) | 5.8432 | 5.8435 | 6.9530 | 6.9528 |
| (0.006, 0.145, 0.222) | 5.8316 | 5.8315 | 6.9640 | 6.9644 |
| (−0.024, 0.137, 0.321) | 5.8369 | 5.8356 | 6.9565 | 6.9572 |
| (−0.044, 0.176, 0.193) | 5.8135 | 5.8112 | 6.9773 | 6.9790 |
| (0.384, 0.246, −0.489) | 5.8637 | 5.8636 | 7.3641 | 7.3657 |
| (0.381, 0.27, 0.472) | 5.8690 | 5.8689 | 7.3931 | 7.3894 |
| (0.351, 0.262, −0.429) | 5.8606 | 5.8607 | 7.3801 | 7.3746 |
| (0.331, 0.301, 0.443) | 5.8647 | 5.8649 | 7.4141 | 7.3970 |
| (0.384, 0.371, −0.489) | 5.8620 | 5.8620 | 7.4113 | 7.4132 |
| (0.381, 0.395, 0.472) | 5.8535 | 5.8535 | 7.3913 | 7.3977 |
| (0.351, 0.387, −0.429) | 5.8584 | 5.8585 | 7.4195 | 7.4149 |
| (0.331, 0.426, 0.443) | 5.8415 | 5.8415 | 7.3917 | 7.3902 |

Over all the bands, weighted by how near each level is to its edge, the root mean square miss is 0.7 meV. The series doesn't overshoot the calculated edges.

### Valleys and band edges

A valley is a minimum of a band's distance from the gap. Minima with a barrier of under 15 meV between them count as one valley, which is placed at a point of symmetry if it holds one, and its depth is that of its lowest point. These lie within 0.3 eV of their edge. Copies are those that symmetry makes, less any that are joined in that way, and more copies or bands hold more carriers at the same energy. Each band here holds one electron to a cell, since the two spins are counted apart.

| Carriers | k | Depth (eV) | Copies | Bands |
| --- | --- | --- | --- | --- |
| holes | (0, 0, 0.5) | 0.000 | 1 | 1 |
| holes | (0.389, 0.306, 0.5) | 0.002 | 2 | 1 |
| holes | (0, 0, 0) | 0.141 | 1 | 1 |
| electrons | (0, 0, 0.5) | 0.000 | 1 | 1 |
| electrons | (0, 0, 0.5) | 0.069 | 1 | 1 |

The highest valence band is 0.37 eV wide among the calculated points, and the lowest conduction band 0.49 eV.

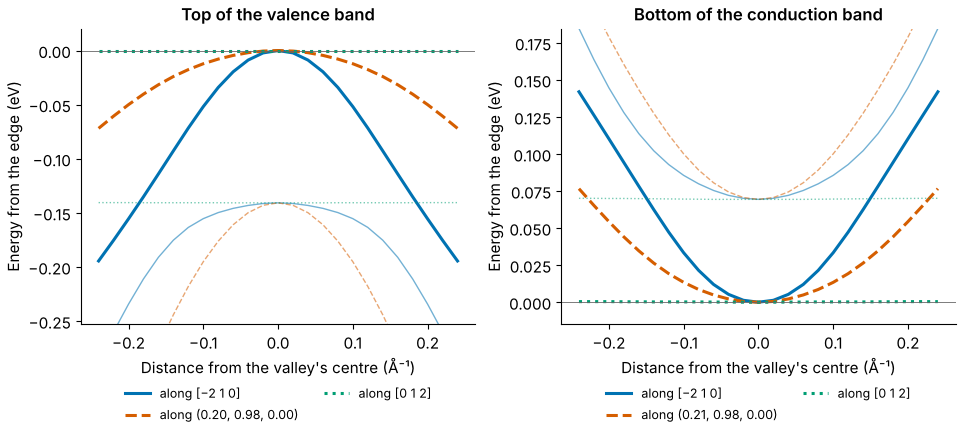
The interpolated bands of Ca2Mn2Al6Fe5HgO20 (F1) near each edge, in r²SCAN+U, along the three principal axes of that side's conductivity. Thick lines are the band at the edge, and thin ones any of the next three that come into view. The two panels have their own scales.

The band at the holes' edge, in eV from that edge, through k = (0, 0, 0.5):

| Distance (Å⁻¹) | Along [−2 1 0] | Along (0.20, 0.98, 0.00) | Along [0 1 2] |
| --- | --- | --- | --- |
| −0.24 | −0.1944 | −0.0719 | 0.0000 |
| −0.22 | −0.1753 | −0.0606 | 0.0000 |
| −0.20 | −0.1555 | −0.0500 | 0.0000 |
| −0.18 | −0.1351 | −0.0403 | 0.0000 |
| −0.16 | −0.1140 | −0.0316 | 0.0000 |
| −0.14 | −0.0927 | −0.0240 | 0.0000 |
| −0.12 | −0.0716 | −0.0176 | 0.0000 |
| −0.10 | −0.0518 | −0.0122 | 0.0000 |
| −0.08 | −0.0341 | −0.0079 | 0.0000 |
| −0.06 | −0.0196 | −0.0045 | 0.0000 |
| −0.04 | −0.0088 | −0.0020 | 0.0000 |
| −0.02 | −0.0022 | −0.0005 | 0.0000 |
| 0.00 | 0.0000 | 0.0000 | 0.0000 |
| 0.02 | −0.0022 | −0.0005 | 0.0000 |
| 0.04 | −0.0088 | −0.0020 | 0.0000 |
| 0.06 | −0.0196 | −0.0045 | 0.0000 |
| 0.08 | −0.0341 | −0.0079 | 0.0000 |
| 0.10 | −0.0518 | −0.0122 | 0.0000 |
| 0.12 | −0.0716 | −0.0176 | 0.0000 |
| 0.14 | −0.0927 | −0.0240 | 0.0000 |
| 0.16 | −0.1140 | −0.0316 | 0.0000 |
| 0.18 | −0.1351 | −0.0403 | 0.0000 |
| 0.20 | −0.1555 | −0.0500 | 0.0000 |
| 0.22 | −0.1753 | −0.0606 | 0.0000 |
| 0.24 | −0.1944 | −0.0719 | 0.0000 |

Its rise is its mean move away from the gap at ±0.04 Å⁻¹, and a parabola has m/mₑ = 3.81 eV Å² × k² over that rise. These masses are the fitted series' at this one point, and the next section's average over all the warm carriers.

| Along | Rise (meV) | Mass (mₑ) |
| --- | --- | --- |
| [−2 1 0] | 8.80 | 0.69 |
| (0.20, 0.98, 0.00) | 2.00 | 3.0 |
| [0 1 2] | 0.00 | flat |

The band at the electrons' edge, in eV from that edge, through k = (0, 0, 0.5):

| Distance (Å⁻¹) | Along [−2 1 0] | Along (0.21, 0.98, 0.00) | Along [0 1 2] |
| --- | --- | --- | --- |
| −0.24 | 0.1420 | 0.0766 | 0.0004 |
| −0.22 | 0.1262 | 0.0653 | 0.0004 |
| −0.20 | 0.1103 | 0.0544 | 0.0004 |
| −0.18 | 0.0943 | 0.0441 | 0.0003 |
| −0.16 | 0.0783 | 0.0347 | 0.0003 |
| −0.14 | 0.0625 | 0.0264 | 0.0002 |
| −0.12 | 0.0473 | 0.0193 | 0.0002 |
| −0.10 | 0.0334 | 0.0134 | 0.0002 |
| −0.08 | 0.0215 | 0.0086 | 0.0002 |
| −0.06 | 0.0120 | 0.0049 | 0.0001 |
| −0.04 | 0.0053 | 0.0022 | 0.0001 |
| −0.02 | 0.0013 | 0.0005 | 0.0000 |
| 0.00 | 0.0000 | 0.0000 | 0.0000 |
| 0.02 | 0.0013 | 0.0005 | 0.0000 |
| 0.04 | 0.0053 | 0.0022 | 0.0001 |
| 0.06 | 0.0120 | 0.0049 | 0.0001 |
| 0.08 | 0.0215 | 0.0086 | 0.0002 |
| 0.10 | 0.0334 | 0.0134 | 0.0002 |
| 0.12 | 0.0473 | 0.0193 | 0.0002 |
| 0.14 | 0.0625 | 0.0264 | 0.0002 |
| 0.16 | 0.0783 | 0.0347 | 0.0003 |
| 0.18 | 0.0943 | 0.0441 | 0.0003 |
| 0.20 | 0.1103 | 0.0544 | 0.0004 |
| 0.22 | 0.1262 | 0.0653 | 0.0004 |
| 0.24 | 0.1420 | 0.0766 | 0.0004 |

Its rises and masses are found in the same way.

| Along | Rise (meV) | Mass (mₑ) |
| --- | --- | --- |
| [−2 1 0] | 5.30 | 1.2 |
| (0.21, 0.98, 0.00) | 2.20 | 2.8 |
| [0 1 2] | 0.10 | flat |

### Effective masses

The mass that counts for conduction averages over every valley and band that the carriers occupy. With one time τ between collisions, σ = ne²τ/m, so the calculated σ/τ and n give the tensor 1/m without any knowledge of τ.

For holes at 300 K, BoltzTraP2 returned these densities and conductivities, with σ/τ in 10¹⁶ S/(m s):

| Fermi level into the band (eV) | Holes per cm³ | xx | xy | xz | yy | yz | zz |
| --- | --- | --- | --- | --- | --- | --- | --- |
| −0.260 | 1.02×10¹⁶ | 0.0153 | −0.0012 | 0.0000 | 0.0096 | 0.0000 | 0.0001 |
| −0.240 | 2.22×10¹⁶ | 0.0332 | −0.0026 | 0.0000 | 0.0208 | 0.0000 | 0.0002 |
| −0.220 | 4.81×10¹⁶ | 0.0719 | −0.0057 | 0.0000 | 0.0451 | −0.0001 | 0.0004 |
| −0.200 | 1.04×10¹⁷ | 0.1559 | −0.0123 | −0.0001 | 0.0977 | −0.0002 | 0.0008 |
| −0.180 | 2.26×10¹⁷ | 0.3379 | −0.0266 | −0.0002 | 0.2117 | −0.0003 | 0.0018 |
| −0.160 | 4.89×10¹⁷ | 0.7321 | −0.0576 | −0.0005 | 0.4586 | −0.0007 | 0.0039 |
| −0.140 | 1.06×10¹⁸ | 1.5850 | −0.1247 | −0.0010 | 0.9929 | −0.0015 | 0.0084 |
| −0.120 | 2.29×10¹⁸ | 3.4268 | −0.2695 | −0.0022 | 2.1470 | −0.0033 | 0.0181 |
| −0.100 | 4.95×10¹⁸ | 7.3867 | −0.5803 | −0.0048 | 4.6297 | −0.0072 | 0.0389 |
| −0.080 | 1.06×10¹⁹ | 15.8211 | −1.2400 | −0.0104 | 9.9241 | −0.0153 | 0.0829 |
| −0.060 | 2.26×10¹⁹ | 33.4408 | −2.6082 | −0.0219 | 21.0118 | −0.0321 | 0.1736 |
| −0.040 | 4.69×10¹⁹ | 68.8485 | −5.3163 | −0.0450 | 43.4036 | −0.0649 | 0.3508 |
| −0.020 | 9.37×10¹⁹ | 135.0970 | −10.2297 | −0.0879 | 85.6808 | −0.1234 | 0.6651 |

Between those rows, the 1.0×10¹⁷ holes per cm³ of a net doping of 10¹⁷ have this σ/τ, in the same unit:

```
    0.149602    -0.011775    -0.000098
   -0.011775     0.093698    -0.000146
   -0.000098    -0.000146     0.000791
```

Dividing by ne²/mₑ = 0.2818, also in that unit, gives 1/m in 1/mₑ:

```
    0.53089    -0.04179    -0.00035
   -0.04179     0.33251    -0.00052
   -0.00035    -0.00052     0.00281
```

Its principal masses are 1.9 along [2 −1 0], 3.1 along (0.20, 0.98, 0.00) and over 30 along [0 1 2]. The conductivity mass of grains side by side is their harmonic mean, 3.46 mₑ. The Fermi level lies 0.201 eV from the edge, inside the gap, where one parabolic band of free electrons would hold 1.05×10¹⁶ per cm³. The density-of-states mass is therefore (1.00×10¹⁷/1.05×10¹⁶)^(2/3) = 4.49 mₑ.

With four different tenths of the k-points left out of the fit, though never the two at the edges, the conductivity mass is 3.465, 3.474, 3.462 and 3.463. Its largest change, 0.011 mₑ, is taken as the error from the sampling.

For electrons at 300 K, BoltzTraP2 returned these densities and conductivities, with σ/τ in 10¹⁶ S/(m s):

| Fermi level into the band (eV) | Electrons per cm³ | xx | xy | xz | yy | yz | zz |
| --- | --- | --- | --- | --- | --- | --- | --- |
| −0.226 | 1.24×10¹⁶ | 0.0243 | −0.0027 | 0.0000 | 0.0126 | 0.0000 | 0.0000 |
| −0.206 | 2.69×10¹⁶ | 0.0527 | −0.0058 | 0.0000 | 0.0273 | 0.0000 | 0.0000 |
| −0.186 | 5.83×10¹⁶ | 0.1142 | −0.0126 | −0.0001 | 0.0591 | 0.0000 | 0.0000 |
| −0.166 | 1.26×10¹⁷ | 0.2474 | −0.0273 | −0.0002 | 0.1281 | 0.0000 | 0.0000 |
| −0.146 | 2.74×10¹⁷ | 0.5357 | −0.0591 | −0.0003 | 0.2773 | 0.0000 | 0.0001 |
| −0.126 | 5.92×10¹⁷ | 1.1588 | −0.1277 | −0.0008 | 0.6001 | 0.0000 | 0.0001 |
| −0.106 | 1.28×10¹⁸ | 2.5006 | −0.2754 | −0.0016 | 1.2956 | 0.0001 | 0.0003 |
| −0.086 | 2.75×10¹⁸ | 5.3688 | −0.5900 | −0.0035 | 2.7846 | 0.0002 | 0.0006 |
| −0.066 | 5.86×10¹⁸ | 11.4045 | −1.2480 | −0.0074 | 5.9286 | 0.0004 | 0.0013 |
| −0.046 | 1.22×10¹⁹ | 23.7108 | −2.5719 | −0.0153 | 12.3853 | 0.0008 | 0.0026 |
| −0.026 | 2.47×10¹⁹ | 47.3593 | −5.0465 | −0.0306 | 24.9770 | 0.0015 | 0.0050 |
| −0.006 | 4.72×10¹⁹ | 88.5707 | −9.1297 | −0.0571 | 47.5631 | 0.0028 | 0.0087 |
| +0.014 | 8.35×10¹⁹ | 151.5280 | −14.7749 | −0.0973 | 83.9079 | 0.0046 | 0.0133 |

Between those rows, the 1.0×10¹⁷ electrons per cm³ of a net doping of 10¹⁷ have this σ/τ, in the same unit:

```
    0.1957    -0.0216    -0.0001
   -0.0216     0.1013     0.0000
   -0.0001     0.0000     0.0000
```

Dividing by ne²/mₑ = 0.2818, also in that unit, gives 1/m in 1/mₑ:

```
    0.695    -0.077     0.000
   -0.077     0.360     0.000
    0.000     0.000     0.000
```

Its principal masses are 1.4 along [2 −1 0], 2.9 along (0.21, 0.98, 0.00) and over 30 along [0 1 2]. The conductivity mass of grains side by side is their harmonic mean, 2.85 mₑ. The Fermi level lies 0.172 eV from the edge, inside the gap, where one parabolic band of free electrons would hold 3.19×10¹⁶ per cm³. The density-of-states mass is therefore (1.00×10¹⁷/3.19×10¹⁶)^(2/3) = 2.14 mₑ.

With four different tenths of the k-points left out of the fit, though never the two at the edges, the conductivity mass is 2.841, 2.861, 2.841 and 2.843. Its largest change, 0.015 mₑ, is taken as the error from the sampling. BoltzTraP2's four fits and sums, for both carriers, took 20 s on 4 CPUs (AMD EPYC).

Hotter carriers reach further from the edge, where a band is no longer a parabola and other valleys begin:

| Carriers | T (K) | Lightest | Middle | Heaviest | Conductivity mass | Density-of-states mass |
| --- | --- | --- | --- | --- | --- | --- |
| holes | 300 | 1.85 | 3.09 | over 30 | 3.46 | 4.49 |
| holes | 600 | 2.50 | 3.76 | over 30 | 4.49 | 3.97 |
| holes | 900 | 3.14 | 4.38 | over 30 | 5.47 | 3.64 |
| electrons | 300 | 1.41 | 2.92 | over 30 | 2.85 | 2.14 |
| electrons | 600 | 1.77 | 3.02 | over 30 | 3.35 | 2.05 |
| electrons | 900 | 2.07 | 3.28 | over 30 | 3.80 | 2.04 |

### Polarons

A carrier in a polar crystal polarises the ions round it, and drags that cloud along. The coupling comes from the gap between the electronic permittivity ε∞ and the static one ε₀, which were calculated with the infrared response:

```
    4.039    -0.003     0.008
   -0.003     4.087    -0.028
    0.008    -0.028     4.017
```

```
   13.673     0.256    -1.087
    0.256    12.366    -0.396
   -1.087    -0.396    12.356
```

For long waves along x, y and z the longitudinal modes are the zeros of ε(ω), and each contributes a part of 1/ε∞ − 1/ε₀, here divided by three for the mean over the directions. The strongest are:

| Wave along | Energy (meV) | Frequency (THz) | Part of 1/ε∞ − 1/ε₀ |
| --- | --- | --- | --- |
| x | 97.8 | 23.65 | 0.0161 |
| y | 96.7 | 23.38 | 0.0115 |
| x | 96.9 | 23.43 | 0.0076 |
| y | 97.5 | 23.57 | 0.0068 |
| z | 89.7 | 21.68 | 0.0068 |
| z | 96.5 | 23.33 | 0.0047 |
| y | 66.3 | 16.03 | 0.0041 |
| z | 91.9 | 22.21 | 0.0038 |
| x | 67.9 | 16.42 | 0.0038 |
| x | 68.9 | 16.67 | 0.0037 |
| y | 94.5 | 22.84 | 0.0036 |
| z | 67.0 | 16.21 | 0.0032 |
| z | 97.5 | 23.58 | 0.0030 |
| y | 81.0 | 19.58 | 0.0029 |
| z | 112.1 | 27.10 | 0.0027 |
| z | 118.6 | 28.69 | 0.0027 |
| y | 82.1 | 19.85 | 0.0024 |
| x | 14.0 | 3.40 | 0.0023 |
| x | 77.7 | 18.78 | 0.0022 |
| z | 14.0 | 3.39 | 0.0022 |
| z | 80.7 | 19.50 | 0.0021 |
| z | 33.4 | 8.06 | 0.0020 |
| y | 77.8 | 18.81 | 0.0020 |
| x | 83.6 | 20.22 | 0.0020 |
| x | 74.1 | 17.93 | 0.0019 |
| x | 48.8 | 11.81 | 0.0015 |
| y | 83.7 | 20.23 | 0.0015 |
| x | 16.0 | 3.86 | 0.0014 |
| z | 15.9 | 3.85 | 0.0013 |
| y | 91.4 | 22.10 | 0.0013 |

All of them add up to 0.1688. They are replaced by the one phonon that a slow carrier would absorb as often, which is 54.0 meV at 300 K.

For holes, with their conductivity mass at 300 K, Fröhlich's coupling is α = (1/ε∞ − 1/ε₀) √(m Ry/ħω) = 0.1688 × √(3.46 × 13.606/0.0540) = 4.98. Feynman's model ties the carrier by a spring to a second particle that stands for the cloud, and chooses its two frequencies v and w, in units of ω, to make the energy least. At 0 K they are 4.03 and 2.14, which binds the polaron by 293 meV. At 300 K the free energy is least for 6.20 and 2.51. The length √(ħ/mω) is 6.4 Å, so the radius is 6.4 × √(3v/(2(v² − w²))) = 3.4 Å. That is under 5 Å, no more than a few bonds, so the continuum fails: its binding isn't to be believed, and its mass and mobility aren't given. Such a carrier is likely to trap itself on one site and move by hopping.

For electrons, with their conductivity mass at 300 K, Fröhlich's coupling is α = (1/ε∞ − 1/ε₀) √(m Ry/ħω) = 0.1688 × √(2.85 × 13.606/0.0540) = 4.52. Feynman's model ties the carrier by a spring to a second particle that stands for the cloud, and chooses its two frequencies v and w, in units of ω, to make the energy least. At 0 K they are 3.83 and 2.25, which binds the polaron by 263 meV. At 300 K the free energy is least for 5.79 and 2.64. The length √(ħ/mω) is 7.0 Å, so the radius is 7.0 × √(3v/(2(v² − w²))) = 4.0 Å. That is under 5 Å, no more than a few bonds, so the continuum fails: its binding isn't to be believed, and its mass and mobility aren't given. Such a carrier is likely to trap itself on one site and move by hopping.

| Carriers | T (K) | Phonon (meV) | α | v | w | Radius (Å) |
| --- | --- | --- | --- | --- | --- | --- |
| holes | 300 | 54.0 | 4.98 | 6.20 | 2.51 | 3.4 |
| holes | 600 | 58.7 | 4.78 | 8.76 | 4.57 | 3.0 |
| holes | 900 | 59.4 | 4.75 | 11.70 | 6.95 | 2.7 |
| electrons | 300 | 54.0 | 4.52 | 5.79 | 2.64 | 4.0 |
| electrons | 600 | 58.7 | 4.34 | 8.39 | 4.73 | 3.5 |
| electrons | 900 | 59.4 | 4.31 | 11.32 | 7.14 | 3.1 |

The model takes one round, parabolic band, with its mass at 300 K in every row, and one phonon, and leaves out the short-range pull of the lattice, which can trap a carrier even where the radius is large.

### The undoped crystal, and its dopants

A band holds carriers as N = 2(m kT/2πħ²)^(3/2) levels at its edge would, with m the density-of-states mass above. Heat then excites nᵢ = √(N_c N_v) exp(−E_g/2kT) of each kind. The gap is 1.046 eV, as these bands have it, and is kept at its value for atoms at rest.

| T (K) | N_c (per cm³) | N_v (per cm³) | E_g/2kT | nᵢ (per cm³) | Fermi level above the valence top (eV) |
| --- | --- | --- | --- | --- | --- |
| 300 | 7.86×10¹⁹ | 2.39×10²⁰ | 20.24 | 2.23×10¹¹ | 0.538 |
| 600 | 2.08×10²⁰ | 5.62×10²⁰ | 10.12 | 1.38×10¹⁶ | 0.549 |
| 900 | 3.81×10²⁰ | 9.04×10²⁰ | 6.75 | 6.90×10¹⁷ | 0.557 |

A singly charged acceptor that kept the band's shape would hold one of its holes as a hydrogen atom does. With the mean static permittivity of 12.80, it is bound by 13.606 eV × 3.46/12.80² = 288 meV, at a radius of 0.529 Å × 12.80/3.46 = 2.0 Å. That is under 5 Å, too small for this picture, so the real level depends on the dopant and is likely to be deep.

A singly charged donor that kept the band's shape would hold one of its electrons as a hydrogen atom does. With the mean static permittivity of 12.80, it is bound by 13.606 eV × 2.85/12.80² = 236 meV, at a radius of 0.529 Å × 12.80/2.85 = 2.4 Å. That is under 5 Å, too small for this picture, so the real level depends on the dopant and is likely to be deep.

Doping fills the band, which moves the absorption edge up once the Fermi level is inside it, and the free carriers reflect light below their plasma energy ħ√((σ/τ)/(ε_vac ε∞)), where ε_vac is the vacuum's permittivity. Carriers with a mass over 3 are left out. With a mean ε∞ of 4.05, at 300 K:

| Carriers | Per cm³ | Fermi level into the band (eV) | Mean σ/τ (10¹⁶ S/(m s)) | Plasma energy (eV) |
| --- | --- | --- | --- | --- |
| electrons | 10¹⁸ | −0.113 | 0.990 | 0.0109 |
| electrons | 10¹⁹ | −0.052 | 9.84 | 0.0345 |
| electrons | 10²⁰ | +0.021 | 93.1 | 0.106 |
| electrons | 10²¹ | +0.171 | 733 | 0.298 |

### The Hall effect

With one kind of carrier alone, a Hall measurement gives n/r in place of the carriers' density n. With one time between collisions, the factor r is 1 for a single parabolic band, and departs from it where bands are warped or where light and heavy carriers conduct together. The sums were taken on a mesh of 99×99×35. For each carrier, S is the sum of v²(−∂f/∂E) along an axis, in 1/mₑ, and A is that of the slopes times the band's curvature in the plane of two axes, in 1/mₑ². For a field along axis 3, r₃ = A₁₂/(S₁S₂), and likewise for the others. None is given where the carriers would have to move along an axis with a mass over 3, since they would hop. A time that changes with energy would raise r. The fit and these sums took 18 s on 16 CPUs (Intel Xeon @ 2.80GHz).

For electrons, axes 1, 2 and 3 lie along [−2 1 0], (0.21, 0.98, 0.00) and [0 1 2].

| T (K) | Per cm³ | S₁ | S₂ | S₃ | A₂₃ | A₁₃ | A₁₂ | r₃ |
| --- | --- | --- | --- | --- | --- | --- | --- | --- |
| 300 | 10¹⁷ | 0.7110 | 0.3428 | 8.091×10⁻⁵ | 2.763×10⁻⁵ | 4.940×10⁻⁵ | 0.2149 | 0.88 |
| 300 | 10¹⁹ | 0.7047 | 0.3428 | 7.725×10⁻⁵ | 2.629×10⁻⁵ | 4.842×10⁻⁵ | 0.2119 | 0.88 |
| 300 | 10²⁰ | 0.6470 | 0.3439 | 5.282×10⁻⁵ | 1.767×10⁻⁵ | 3.910×10⁻⁵ | 0.1848 | 0.83 |
| 600 | 10¹⁷ | 0.5653 | 0.3311 | 4.059×10⁻⁵ | 1.302×10⁻⁵ | 2.804×10⁻⁵ | 0.1374 | 0.73 |
| 600 | 10¹⁹ | 0.5627 | 0.3309 | 3.988×10⁻⁵ | 1.276×10⁻⁵ | 2.766×10⁻⁵ | 0.1361 | 0.73 |
| 600 | 10²⁰ | 0.5410 | 0.3288 | 3.455×10⁻⁵ | 1.082×10⁻⁵ | 2.453×10⁻⁵ | 0.1243 | 0.70 |
| 900 | 10¹⁷ | 0.4836 | 0.3060 | 3.048×10⁻⁵ | 9.585×10⁻⁶ | 1.922×10⁻⁵ | 0.08967 | 0.61 |
| 900 | 10¹⁹ | 0.4823 | 0.3056 | 3.026×10⁻⁵ | 9.509×10⁻⁶ | 1.906×10⁻⁵ | 0.08891 | 0.60 |
| 900 | 10²⁰ | 0.4711 | 0.3027 | 2.855×10⁻⁵ | 8.906×10⁻⁶ | 1.773×10⁻⁵ | 0.08226 | 0.58 |

### Limits

A mass's error bar is its largest change when a tenth of the k-points is left out of the fit. That covers the sampling alone, and not the functional or the model. Along [0 1 2] the electrons' mass is over 3, so their motion that way would be by hopping, and band transport's values along it aren't to be believed. Any open shell's filling is the one in which the run settled, and wasn't compared with others. No Boltzmann mobility is given. Moments that heat has disordered would scatter the carriers and change their bands, which this calculation leaves out. Whether the crystal can be doped is a question for its defects.
